# The defects' optical transitions: Al5N3P2O12, polymorph S1

The nominal charges in Al5N3P2O12 are Al +3, N +5, P -3 and O -2.

Light moves an electron faster than the atoms can follow. So a defect absorbs at its level's distance from a band plus the energy by which its new charge then relaxes, and emits at that distance less the relaxation of its old one. Each of those relaxation energies needs one charge calculated with the atoms where the other charge had left them.

The supercell of 88 atoms, the settings of VASP's r²SCAN+rVV10, the formation energy and the crystal's chemical potentials are those of the native point defects. There the perfect cell's energy was −810.6898 eV, and HSE06's band edges gave E_v = 1.509 eV and a gap of 4.68 eV.

In such a cell the atoms screen the old charge q′, and only the electrons screen the new one, q. A unit charge's images cost 0.7895 eV with the electronic permittivity (as DFT gave it for the dielectric response, with principal values of 2.43, 2.49 and 2.51) and 0.3886 eV with the static one, so the relaxed atoms hold a charge p = −q′(1 − 0.3886/0.7895). After Gake, Kumagai, Freysoldt and Oba, the correction is then the old charge's own, less 0.7895(q′ + p)², plus 0.7895(q + p)², less (q + p)C + (q − q′)C′. C is the constant by which the sudden change of potential at the far atoms differs from a point charge's, and C′ is the old charge's such constant, from its table. That point charge is put on the atom with the largest share of the orbital, if that is over a quarter, and otherwise on the defect. A transition's error bar has those two constants' scatter and the two states' change with k. Levels in the gap were taken with common defects first. The list needn't be complete, and some of its defects may be rare.

## The N-on-O antisite (0/−1)

Among the native defects, the two relaxed states gave these values.

| State | E_defect − E_perfect (eV) | Far atoms' constant (V) | E_corr (eV) | E_f against the pure elements, at E_F = 0 (eV) |
|---|---|---|---|---|
| N-on-O antisite at 0 | 0.285 | 0.000 | 0.000 | 3.53 |
| N-on-O antisite at −1 | 4.136 | −0.018 | 0.371 | 6.24 |

At charge 0, with the atoms of charge −1, VASP ended with these iterations and levels, in eV.

```
       N       E                     dE             d eps       ncg     rms          rms(c)
...
DAV:  13    -0.809322644424E+03   -0.66018E-02   -0.20734E-02   992   0.395E-01    0.378E-01
DAV:  14    -0.809323291267E+03   -0.64684E-03   -0.61683E-03  1168   0.233E-01    0.229E-01
DAV:  15    -0.809323384685E+03   -0.93417E-04   -0.23079E-03  1024   0.146E-01    0.114E-01
DAV:  16    -0.809323720688E+03   -0.33600E-03   -0.75688E-04   752   0.826E-02    0.214E-01
DAV:  17    -0.809323464226E+03    0.25646E-03   -0.75807E-04   776   0.913E-02    0.139E-01
DAV:  18    -0.809323601398E+03   -0.13717E-03   -0.67977E-04   720   0.657E-02
   1 F= -.80932360E+03 E0= -.80932232E+03  d E =-.255438E-02  mag=     1.0000

  free  energy   TOTEN  =      -809.32360140 eV
  energy  without entropy=     -809.32104702  energy(sigma->0) =     -809.32232421

 spin component 1
 k-point     1 :       0.2300   -0.2300   -0.4580
  band No.  band energies     occupation
    219       0.9089      1.00000
    220       1.0246      1.00000
    221       1.0536      1.00000
    222       1.1124      1.00000
    223       1.2656      1.00000
    224       2.1218      1.00000
    225       5.3904      0.00000
    226       5.6557      0.00000
    227       5.6726      0.00000
    228       5.9835      0.00000
    229       6.2643      0.00000
    230       6.4083      0.00000
 spin component 2
 k-point     1 :       0.2300   -0.2300   -0.4580
  band No.  band energies     occupation
    218       0.9459      1.00000
    219       1.0262      1.00000
    220       1.0627      1.00000
    221       1.1158      1.00000
    222       1.3728      1.00000
    223       2.1942      0.95762
    224       2.2430      0.04238
    225       5.3929      0.00000
    226       5.6621      0.00000
    227       5.6781      0.00000
    228       5.9863      0.00000
    229       6.2668      0.00000
```

This single point took 3 min of wall time on 16 CPU cores. Its potentials at the atoms were these, and are compared with those of the old charge's relaxed cell. Its atoms are N 1 to 13, O 14 to 60, Al 61 to 80 and P 81 to 88.

```
       1 -71.8207       2 -70.5238       3 -70.6000       4 -70.5941       5 -70.5589
       6 -71.7343       7 -71.4908       8 -70.4256       9 -70.7619      10 -70.7571
      11 -70.4571      12 -71.4030      13 -67.8026      14 -76.3812      15 -75.9042
      16 -76.2794      17 -76.6595      18 -76.1271      19 -76.1128      20 -76.4885
      21 -76.5567      22 -75.8219      23 -76.3599      24 -75.3545      25 -76.1949
      26 -75.3266      27 -76.0474      28 -75.9162      29 -75.7186      30 -75.3873
      31 -75.8501      32 -76.2542      33 -75.9938      34 -75.9913      35 -76.1796
      36 -74.4112      37 -75.9498      38 -76.0747      39 -75.9667      40 -76.3348
      41 -77.0372      42 -76.3637      43 -76.0690      44 -75.8273      45 -75.6945
      46 -76.5355      47 -75.6957      48 -76.3477      49 -75.3330      50 -76.3570
      51 -75.7950      52 -75.5685      53 -75.2312      54 -76.7673      55 -76.3686
      56 -75.8968      57 -75.8247      58 -75.8986      59 -74.3113      60 -76.0446
      61 -79.1440      62 -79.2164      63 -79.4141      64 -79.0581      65 -78.6333
      66 -79.1422      67 -79.0964      68 -79.5748      69 -79.5997      70 -79.1050
      71 -79.1865      72 -79.6273      73 -79.3343      74 -79.3567      75 -78.8367
      76 -79.1439      77 -79.1593      78 -79.6468      79 -79.5604      80 -78.8931
      81 -89.0708      82 -90.4691      83 -90.5671      84 -90.6515      85 -90.6611
      86 -90.6095      87 -90.2987      88 -90.8147
```

Here p = 0.508, and C = 0.059 V with a scatter of 0.044 V, so the correction is 0.371 − 0.7895 × (−0.492)² + 0.7895 × (0.508)² − (0.508)(0.059) − (+1)(−0.018) = +0.371 eV. Charge 0 then relaxes by (−809.3223 + (0.371)) − (−810.4052 + (0.000)) = 1.45 eV.

At charge −1, with the atoms of charge 0, VASP ended with these iterations and levels, in eV.

```
       N       E                     dE             d eps       ncg     rms          rms(c)
...
DAV:  10    -0.805382935250E+03    0.68923E-02   -0.24515E-02   512   0.577E-01    0.383E-01
DAV:  11    -0.805385743224E+03   -0.28080E-02   -0.11367E-02   504   0.344E-01    0.251E-01
DAV:  12    -0.805382041193E+03    0.37020E-02   -0.70648E-03   496   0.331E-01    0.120E-01
DAV:  13    -0.805382813136E+03   -0.77194E-03   -0.55308E-03   544   0.198E-01    0.222E-01
DAV:  14    -0.805382506476E+03    0.30666E-03   -0.13511E-03   472   0.119E-01    0.708E-02
DAV:  15    -0.805382332075E+03    0.17440E-03   -0.40033E-04   280   0.576E-02
   1 F= -.80538233E+03 E0= -.80538232E+03  d E =-.339383E-04

  free  energy   TOTEN  =      -805.38233208 eV
  energy  without entropy=     -805.38229814  energy(sigma->0) =     -805.38231511

 k-point     1 :       0.2300   -0.2300   -0.4580
  band No.  band energies     occupation
    219       1.1351      2.00000
    220       1.2707      2.00000
    221       1.4176      2.00000
    222       1.7497      2.00000
    223       2.7023      2.00000
    224       5.4013      1.99969
    225       5.5032      0.00031
    226       5.7306      0.00000
    227       5.8223      0.00000
    228       6.0983      0.00000
    229       6.1458      0.00000
    230       6.2272      0.00000
```

This single point took 6 min of wall time on 16 CPU cores. Its potentials at the atoms were these, and are compared with those of the old charge's relaxed cell. Its atoms are N 1 to 13, O 14 to 60, Al 61 to 80 and P 81 to 88.

```
       1 -71.3611       2 -70.5341       3 -70.9798       4 -70.9688       5 -70.5629
       6 -71.2344       7 -71.6608       8 -70.3198       9 -70.8245      10 -70.8081
      11 -70.3696      12 -71.5669      13 -65.8254      14 -76.3331      15 -75.9901
      16 -76.6499      17 -77.2780      18 -76.5790      19 -76.3620      20 -74.9461
      21 -77.0136      22 -75.8593      23 -76.9370      24 -75.7374      25 -76.6713
      26 -75.1737      27 -76.3712      28 -75.7586      29 -75.5251      30 -75.4636
      31 -76.2656      32 -76.7003      33 -75.9332      34 -76.3226      35 -76.0837
      36 -74.0433      37 -76.4948      38 -76.4890      39 -76.0507      40 -76.4284
      41 -76.5869      42 -76.2280      43 -76.4838      44 -76.1703      45 -76.1098
      46 -76.6126      47 -75.1513      48 -76.3463      49 -75.7873      50 -76.3447
      51 -76.1607      52 -76.0327      53 -75.4545      54 -74.9264      55 -76.4903
      56 -76.0869      57 -75.8467      58 -76.1209      59 -74.6943      60 -76.1895
      61 -79.3412      62 -79.6001      63 -79.4692      64 -79.4579      65 -78.0997
      66 -79.5463      67 -79.1081      68 -80.1058      69 -79.6670      70 -78.8974
      71 -79.4695      72 -79.0639      73 -79.5298      74 -78.8526      75 -79.2900
      76 -79.2927      77 -79.4113      78 -78.7053      79 -79.7824      80 -79.3411
      81 -89.4382      82 -90.9387      83 -90.6389      84 -91.1907      85 -87.1235
      86 -90.6861      87 -90.5605      88 -90.8166
```

Here p = 0.000, and C = −0.057 V with a scatter of 0.037 V, so the correction is 0.000 − 0.7895 × (0.000)² + 0.7895 × (−1.000)² − (−1.000)(−0.057) − (−1)(0.000) = +0.732 eV. Charge −1 then relaxes by (−805.3823 + (0.732)) − (−806.5535 + (0.371)) = 1.53 eV.

The level is the difference of the two formation energies, 6.24 − (3.53) = 2.71 eV above the valence band. Between the two relaxed structures the atoms move by ΔQ = √(Σ m Δr²) = 2.06 amu^½ Å, and the furthest by 0.23 Å. ΔQ counts only the supercell's atoms, so the frequency takes the relaxation energies E′ before any correction, 1.083 eV at charge 0 and 1.171 eV at −1. Taking that one coordinate as harmonic, ħω = ħ√(2E′)/ΔQ is then 46.3 and 48.1 meV. The Huang–Rhys factors, the corrected energies over those, are 31.4 and 31.9. An emission band's width is √(8 ln 2) S_g ħω_g √(coth(ħω_e/2kT)/S_e), where g is the state that it ends in and e the one that it starts from.

| The carrier comes from or goes to the | Zero-phonon line (eV) | Absorption (eV) | Emission (eV) | Width at 300 K (eV) |
|---|---|---|---|---|
| conduction band | 4.68 − 2.71 = 1.97 | 1.97 + 1.45 = 3.42 ± 0.05 | 1.97 − 1.53 = 0.43 ± 0.04 | 0.76 |
| valence band | 2.71 | 2.71 + 1.53 = 4.25 ± 0.04 | 2.71 − 1.45 = 1.26 ± 0.05 | 0.71 |

## The N-on-O antisite (+1/0)

Among the native defects, the two relaxed states gave these values.

| State | E_defect − E_perfect (eV) | Far atoms' constant (V) | E_corr (eV) | E_f against the pure elements, at E_F = 0 (eV) |
|---|---|---|---|---|
| N-on-O antisite at +1 | −2.480 | 0.049 | 0.340 | 2.61 |
| N-on-O antisite at 0 | 0.285 | 0.000 | 0.000 | 3.53 |

At charge +1, with the atoms of charge 0, VASP ended with these iterations and levels, in eV.

```
       N       E                     dE             d eps       ncg     rms          rms(c)
...
DAV:  20    -0.812012654912E+03    0.78592E-02   -0.75185E-03   472   0.135E-01    0.261E-01
DAV:  21    -0.812022255012E+03   -0.96001E-02   -0.12333E-02   464   0.245E-01    0.178E+00
DAV:  22    -0.812013076236E+03    0.91788E-02   -0.17180E-02   460   0.242E-01    0.721E-01
DAV:  23    -0.812019572496E+03   -0.64963E-02   -0.11537E-02   472   0.284E-01    0.822E-02
DAV:  24    -0.812019136710E+03    0.43579E-03   -0.99175E-04   424   0.839E-02    0.212E-01
DAV:  25    -0.812019201848E+03   -0.65139E-04   -0.34682E-04   288   0.454E-02
   1 F= -.81201920E+03 E0= -.81201136E+03  d E =-.156868E-01

  free  energy   TOTEN  =      -812.01920185 eV
  energy  without entropy=     -812.00351509  energy(sigma->0) =     -812.01135847

 k-point     1 :       0.2300   -0.2300   -0.4580
  band No.  band energies     occupation
    218       0.7827      2.00000
    219       0.9101      2.00000
    220       0.9468      2.00000
    221       0.9993      2.00000
    222       1.0285      2.00000
    223       1.6416      1.60627
    224       1.6657      0.39373
    225       5.5114      0.00000
    226       5.6151      0.00000
    227       5.8149      0.00000
    228       5.9138      0.00000
    229       6.4193      0.00000
```

This single point took 4 min of wall time on 16 CPU cores. Its potentials at the atoms were these, and are compared with those of the old charge's relaxed cell. Its atoms are N 1 to 13, O 14 to 60, Al 61 to 80 and P 81 to 88.

```
       1 -71.6989       2 -70.4417       3 -70.4992       4 -70.4935       5 -70.4719
       6 -71.5977       7 -71.5866       8 -70.3817       9 -70.5602      10 -70.5559
      11 -70.4088      12 -71.4919      13 -68.7458      14 -76.1661      15 -75.9070
      16 -76.1899      17 -76.7988      18 -76.0394      19 -75.9964      20 -77.5915
      21 -76.8948      22 -75.8217      23 -76.4308      24 -75.3438      25 -76.1506
      26 -75.3573      27 -76.0324      28 -75.9781      29 -75.8703      30 -75.3739
      31 -76.3044      32 -76.1385      33 -76.0288      34 -75.8983      35 -75.9828
      36 -74.5363      37 -75.8994      38 -76.0600      39 -75.8296      40 -76.3013
      41 -77.0224      42 -76.1687      43 -75.9894      44 -76.2009      45 -75.6433
      46 -76.4875      47 -75.5224      48 -76.3002      49 -75.2842      50 -76.1418
      51 -75.7782      52 -75.5469      53 -75.3393      54 -77.8927      55 -76.2374
      56 -75.9778      57 -75.8581      58 -75.9109      59 -74.4509      60 -76.0410
      61 -79.0890      62 -79.3829      63 -79.3322      64 -79.1447      65 -78.8361
      66 -79.0584      67 -79.1270      68 -79.6728      69 -79.5398      70 -78.9216
      71 -79.0304      72 -79.7656      73 -79.3523      74 -79.4120      75 -78.8708
      76 -79.1416      77 -79.0385      78 -79.8620      79 -79.4980      80 -78.8031
      81 -89.7887      82 -90.3672      83 -90.3718      84 -90.6391      85 -91.8084
      86 -90.4640      87 -90.2811      88 -90.7707
```

Here p = 0.000, and C = 0.182 V with a scatter of 0.224 V, so the correction is 0.000 − 0.7895 × (0.000)² + 0.7895 × (1.000)² − (1.000)(0.182) − (+1)(0.000) = +0.608 eV. Charge +1 then relaxes by (−812.0114 + (0.608)) − (−813.1699 + (0.340)) = 1.43 eV. At these atoms the hole is spread widely enough to count as a band's, so the defect's own relaxation energy may be larger than this.

At charge 0, with the atoms of charge +1, VASP ended with these iterations and levels, in eV.

```
       N       E                     dE             d eps       ncg     rms          rms(c)
...
DAV:  20    -0.808267157454E+03    0.77377E-02   -0.71196E-03  1056   0.281E-01    0.828E-01
DAV:  21    -0.808261633463E+03    0.55240E-02   -0.36321E-03  1264   0.236E-01    0.693E-01
DAV:  22    -0.808257542133E+03    0.40913E-02   -0.41388E-03  1184   0.276E-01    0.213E-01
DAV:  23    -0.808259889801E+03   -0.23477E-02   -0.36922E-03   984   0.175E-01    0.442E-01
DAV:  24    -0.808258741469E+03    0.11483E-02   -0.72460E-04   720   0.792E-02    0.361E-01
DAV:  25    -0.808258773148E+03   -0.31680E-04   -0.26965E-04   592   0.736E-02
   1 F= -.80825877E+03 E0= -.80825632E+03  d E =-.490453E-02  mag=     1.0000

  free  energy   TOTEN  =      -808.25877315 eV
  energy  without entropy=     -808.25386862  energy(sigma->0) =     -808.25632088

 spin component 1
 k-point     1 :       0.2300   -0.2300   -0.4580
  band No.  band energies     occupation
    219       0.8892      1.00000
    220       1.0638      1.00000
    221       1.1694      1.00000
    222       1.6662      1.00000
    223       1.9347      1.00000
    224       5.5103      0.90163
    225       5.5468      0.09837
    226       5.6920      0.00000
    227       5.9379      0.00000
    228       6.0542      0.00000
    229       6.2746      0.00000
    230       6.3318      0.00000
 spin component 2
 k-point     1 :       0.2300   -0.2300   -0.4580
  band No.  band energies     occupation
    218       0.8237      1.00000
    219       0.8910      1.00000
    220       1.0785      1.00000
    221       1.1808      1.00000
    222       1.7374      1.00000
    223       1.9352      1.00000
    224       5.7316      0.00000
    225       5.7437      0.00000
    226       5.9655      0.00000
    227       6.1279      0.00000
    228       6.2749      0.00000
    229       6.3321      0.00000
```

This single point took 4 min of wall time on 16 CPU cores. Its potentials at the atoms were these, and are compared with those of the old charge's relaxed cell. Its atoms are N 1 to 13, O 14 to 60, Al 61 to 80 and P 81 to 88.

```
       1 -71.3773       2 -70.4196       3 -70.8089       4 -70.8013       5 -70.4480
       6 -71.2465       7 -71.4854       8 -70.2254       9 -70.6982      10 -70.6872
      11 -70.2694      12 -71.3928      13 -67.0356      14 -76.2743      15 -75.9704
      16 -76.6004      17 -77.2689      18 -76.3831      19 -76.3328      20 -76.2736
      21 -76.8379      22 -75.8922      23 -76.8317      24 -75.6005      25 -76.4630
      26 -75.2929      27 -76.3165      28 -75.8866      29 -75.6693      30 -75.4847
      31 -76.1177      32 -76.5341      33 -75.9599      34 -76.1778      35 -76.0055
      36 -74.2335      37 -76.4023      38 -76.3368      39 -75.9711      40 -76.3917
      41 -76.6325      42 -76.2495      43 -76.3325      44 -75.9538      45 -75.9988
      46 -76.6273      47 -75.2314      48 -76.4580      49 -75.6227      50 -76.2752
      51 -76.0962      52 -75.8945      53 -75.4157      54 -76.2681      55 -76.4401
      56 -76.1468      57 -75.9309      58 -76.0596      59 -74.5328      60 -76.1979
      61 -79.2886      62 -79.5380      63 -79.4466      64 -79.3905      65 -78.5136
      66 -79.4165      67 -79.1527      68 -79.9861      69 -79.6317      70 -78.9336
      71 -79.3253      72 -79.3874      73 -79.4566      74 -79.0480      75 -79.0932
      76 -79.2717      77 -79.2531      78 -79.1578      79 -79.7139      80 -79.1369
      81 -89.2225      82 -90.7395      83 -90.5364      84 -91.0972      85 -89.2180
      86 -90.6872      87 -90.4964      88 -90.8123
```

Here p = −0.508, and C = −0.072 V with a scatter of 0.076 V, so the correction is 0.340 − 0.7895 × (0.492)² + 0.7895 × (−0.508)² − (−0.508)(−0.072) − (−1)(0.049) = +0.364 eV. Charge 0 then relaxes by (−808.2563 + (0.364)) − (−810.4052 + (0.000)) = 2.51 eV.

The level is the difference of the two formation energies, 3.53 − (2.61) = 0.92 eV above the valence band. A carrier spread out at the other charge's atoms, so the marked energies may be only bounds, with no band shape.

| The carrier comes from or goes to the | Zero-phonon line (eV) | Absorption (eV) | Emission (eV) | Width at 300 K (eV) |
|---|---|---|---|---|
| conduction band | 4.68 − 0.92 = 3.76 | 3.76 + 1.43 = 5.19 ± 0.23 or more | 3.76 − 2.51 = 1.25 ± 0.09 |  |
| valence band | 0.92 | 0.92 + 2.51 = 3.43 ± 0.09 | 0.92 − 1.43 = −0.51 ± 0.23 or less (so no light) |  |

## The Al-on-P antisite (0/−1)

Among the native defects, the two relaxed states gave these values.

| State | E_defect − E_perfect (eV) | Far atoms' constant (V) | E_corr (eV) | E_f against the pure elements, at E_F = 0 (eV) |
|---|---|---|---|---|
| Al-on-P antisite at 0 | 1.458 | 0.000 | 0.000 | −0.77 |
| Al-on-P antisite at −1 | 6.269 | −0.059 | 0.330 | 2.86 |

At charge 0, with the atoms of charge −1, VASP ended with these iterations and levels, in eV.

```
       N       E                     dE             d eps       ncg     rms          rms(c)
...
DAV:   3    -0.808217821890E+03   -0.13255E-01   -0.55349E-01   504   0.175E+00    0.186E+00
DAV:   4    -0.808201693014E+03    0.16129E-01   -0.13500E-01   496   0.899E-01    0.913E-01
DAV:   5    -0.808200548958E+03    0.11441E-02   -0.13589E-02   496   0.299E-01    0.556E-01
DAV:   6    -0.808200442071E+03    0.10689E-03   -0.23773E-03   496   0.120E-01    0.198E-01
DAV:   7    -0.808200212543E+03    0.22953E-03   -0.54124E-04   320   0.709E-02    0.389E-02
DAV:   8    -0.808200144658E+03    0.67885E-04   -0.33122E-04   280   0.480E-02
   1 F= -.80820014E+03 E0= -.80820014E+03  d E =-.688644E-25

  free  energy   TOTEN  =      -808.20014466 eV
  energy  without entropy=     -808.20014466  energy(sigma->0) =     -808.20014466

 k-point     1 :       0.2300   -0.2300   -0.4580
  band No.  band energies     occupation
    218       0.8078      2.00000
    219       0.8699      2.00000
    220       0.9175      2.00000
    221       1.1117      2.00000
    222       1.2060      2.00000
    223       2.3230      2.00000
    224       3.5425      0.00000
    225       5.4248      0.00000
    226       5.6729      0.00000
    227       5.6993      0.00000
    228       6.0041      0.00000
    229       6.2877      0.00000
```

This single point took 1 min of wall time on 16 CPU cores. Its potentials at the atoms were these, and are compared with those of the old charge's relaxed cell. Its atoms are N 1 to 12, O 13 to 60, Al 61 to 81 and P 82 to 88.

```
       1 -71.7812       2 -70.4026       3 -70.5177       4 -70.5153       5 -70.4510
       6 -71.7317       7 -71.4555       8 -70.6156       9 -70.7455      10 -70.7432
      11 -70.6249      12 -71.3895      13 -76.5207      14 -75.8080      15 -76.2311
      16 -76.5938      17 -76.0886      18 -76.1584      19 -74.9861      20 -76.4126
      21 -75.6996      22 -76.1670      23 -75.2723      24 -76.1429      25 -75.5145
      26 -76.0350      27 -75.8206      28 -75.5878      29 -75.3248      30 -75.6776
      31 -76.2235      32 -75.7745      33 -76.0432      34 -76.2842      35 -74.8533
      36 -75.9064      37 -76.1136      38 -76.0774      39 -76.2980      40 -76.8281
      41 -76.5530      42 -75.9964      43 -75.6351      44 -76.7061      45 -75.6384
      46 -76.5724      47 -75.9253      48 -76.2859      49 -75.3313      50 -76.5546
      51 -75.7644      52 -75.4707      53 -75.1496      54 -75.5283      55 -76.3593
      56 -75.7435      57 -75.9871      58 -75.9075      59 -74.2246      60 -75.9528
      61 -79.1186      62 -79.0319      63 -79.5880      64 -78.9746      65 -79.0744
      66 -79.0943      67 -79.1386      68 -79.4962      69 -79.4977      70 -79.3217
      71 -79.2179      72 -79.0871      73 -79.2732      74 -79.0579      75 -78.8029
      76 -79.0116      77 -79.1351      78 -79.8180      79 -79.5314      80 -78.8642
      81 -80.9647      82 -88.8354      83 -90.4127      84 -90.6867      85 -90.5656
      86 -90.6607      87 -90.3496      88 -90.7479
```

Here p = 0.508, and C = 0.029 V with a scatter of 0.031 V, so the correction is 0.330 − 0.7895 × (−0.492)² + 0.7895 × (0.508)² − (0.508)(0.029) − (+1)(−0.059) = +0.386 eV. Charge 0 then relaxes by (−808.2001 + (0.386)) − (−809.2315 + (0.000)) = 1.42 eV.

At charge −1, with the atoms of charge 0, VASP ended with these iterations and levels, in eV.

```
       N       E                     dE             d eps       ncg     rms          rms(c)
...
DAV:  31    -0.803490499868E+03   -0.95481E-02   -0.87664E-03   928   0.232E-01    0.101E-01
DAV:  32    -0.803491128862E+03   -0.62899E-03   -0.17218E-03   852   0.979E-02    0.161E-01
DAV:  33    -0.803491542782E+03   -0.41392E-03   -0.52753E-04   672   0.584E-02    0.730E-01
DAV:  34    -0.803490252945E+03    0.12898E-02   -0.99311E-04   728   0.812E-02    0.427E-01
DAV:  35    -0.803490653472E+03   -0.40053E-03   -0.72800E-04   708   0.660E-02    0.364E-01
DAV:  36    -0.803490538680E+03    0.11479E-03   -0.62696E-04   696   0.629E-02
   1 F= -.80349054E+03 E0= -.80348679E+03  d E =-.749911E-02  mag=     1.0000

  free  energy   TOTEN  =      -803.49053868 eV
  energy  without entropy=     -803.48303957  energy(sigma->0) =     -803.48678913

 spin component 1
 k-point     1 :       0.2300   -0.2300   -0.4580
  band No.  band energies     occupation
    219       1.0086      1.00000
    220       1.0846      1.00000
    221       1.2378      1.00000
    222       1.6005      1.00000
    223       1.9129      1.00000
    224       5.9167      0.81702
    225       5.9423      0.18297
    226       5.9889      0.00001
    227       6.1231      0.00000
    228       6.2653      0.00000
    229       6.2794      0.00000
    230       6.4363      0.00000
 spin component 2
 k-point     1 :       0.2300   -0.2300   -0.4580
  band No.  band energies     occupation
    218       0.9919      1.00000
    219       1.0312      1.00000
    220       1.1149      1.00000
    221       1.2581      1.00000
    222       1.6147      1.00000
    223       1.9139      1.00000
    224       6.1558      0.00000
    225       6.2502      0.00000
    226       6.2793      0.00000
    227       6.3014      0.00000
    228       6.4443      0.00000
    229       6.4856      0.00000
```

This single point took 9 min of wall time on 16 CPU cores. Its potentials at the atoms were these, and are compared with those of the old charge's relaxed cell. Its atoms are N 1 to 12, O 13 to 60, Al 61 to 81 and P 82 to 88.

```
       1 -70.7940       2 -70.3013       3 -70.9224       4 -70.9147       5 -70.3537
       6 -70.6957       7 -70.6712       8 -70.3427       9 -70.7467      10 -70.7400
      11 -70.3727      12 -70.5884      13 -76.3722      14 -75.9101      15 -76.5578
      16 -77.2201      17 -76.4419      18 -76.3556      19 -74.0716      20 -76.9065
      21 -75.8037      22 -76.8251      23 -75.6242      24 -76.5414      25 -75.4480
      26 -76.3434      27 -75.9955      28 -75.8059      29 -75.5631      30 -76.1687
      31 -76.5631      32 -75.8187      33 -76.3002      34 -76.0884      35 -74.3463
      36 -76.4248      37 -76.4652      38 -75.9999      39 -76.3846      40 -76.6826
      41 -76.2372      42 -76.4183      43 -75.9503      44 -75.9672      45 -76.0290
      46 -76.6538      47 -75.1457      48 -76.3967      49 -75.7369      50 -76.3468
      51 -76.1220      52 -75.8946      53 -75.3111      54 -74.1395      55 -76.4390
      56 -76.0075      57 -76.0683      58 -76.1153      59 -74.5496      60 -76.2062
      61 -79.3183      62 -79.4209      63 -79.5388      64 -79.4105      65 -78.7197
      66 -79.4459      67 -79.1597      68 -80.0435      69 -79.6431      70 -78.9980
      71 -79.3772      72 -78.8573      73 -79.4662      74 -78.5267      75 -79.2223
      76 -79.2627      77 -79.3536      78 -79.5938      79 -79.7054      80 -79.2617
      81 -77.8702      82 -89.2695      83 -90.8176      84 -90.6457      85 -91.1067
      86 -90.7085      87 -90.6038      88 -90.8443
```

Here p = 0.000, and C = −0.256 V with a scatter of 0.340 V, so the correction is 0.000 − 0.7895 × (0.000)² + 0.7895 × (−1.000)² − (−1.000)(−0.256) − (−1)(0.000) = +0.533 eV. Charge −1 then relaxes by (−803.4868 + (0.533)) − (−804.4207 + (0.330)) = 1.14 eV. At these atoms the electron is spread widely enough to count as a band's, so the defect's own relaxation energy may be larger than this.

The level is the difference of the two formation energies, 2.86 − (−0.77) = 3.63 eV above the valence band. A carrier spread out at the other charge's atoms, so the marked energies may be only bounds, with no band shape.

| The carrier comes from or goes to the | Zero-phonon line (eV) | Absorption (eV) | Emission (eV) | Width at 300 K (eV) |
|---|---|---|---|---|
| conduction band | 4.68 − 3.63 = 1.05 | 1.05 + 1.42 = 2.47 ± 0.07 | 1.05 − 1.14 = −0.09 ± 0.34 or less (so no light) |  |
| valence band | 3.63 | 3.63 + 1.14 = 4.77 ± 0.34 or more | 3.63 − 1.42 = 2.21 ± 0.07 |  |

## The P-on-Al antisite (+2/+1)

Among the native defects, the two relaxed states gave these values.

| State | E_defect − E_perfect (eV) | Far atoms' constant (V) | E_corr (eV) | E_f against the pure elements, at E_F = 0 (eV) |
|---|---|---|---|---|
| P-on-Al antisite at +2 | −5.918 | 0.089 | 1.377 | 0.70 |
| P-on-Al antisite at +1 | −1.316 | 0.054 | 0.334 | 2.75 |

At charge +2, with the atoms of charge +1, VASP ended with these iterations and levels, in eV.

```
       N       E                     dE             d eps       ncg     rms          rms(c)
...
DAV:  28    -0.813866068955E+03   -0.21957E-03   -0.65692E-04   392   0.785E-02    0.813E-01
DAV:  29    -0.813865653196E+03    0.41576E-03   -0.15027E-04   280   0.321E-02    0.764E-01
DAV:  30    -0.813864948367E+03    0.70483E-03   -0.28115E-05   264   0.167E-02    0.640E-01
DAV:  31    -0.813864081321E+03    0.86705E-03   -0.64789E-05   264   0.262E-02    0.351E-01
DAV:  32    -0.813863839957E+03    0.24136E-03   -0.23702E-04   280   0.412E-02    0.243E-01
DAV:  33    -0.813863752205E+03    0.87753E-04   -0.13741E-04   280   0.345E-02
   1 F= -.81386375E+03 E0= -.81385935E+03  d E =-.879822E-02

  free  energy   TOTEN  =      -813.86375220 eV
  energy  without entropy=     -813.85495399  energy(sigma->0) =     -813.85935310

 k-point     1 :       0.2300   -0.2300   -0.4580
  band No.  band energies     occupation
    219       0.8403      2.00000
    220       0.8804      2.00000
    221       0.9260      2.00000
    222       1.1294      2.00000
    223       1.2224      2.00000
    224       1.8970      1.83011
    225       1.9358      0.16989
    226       5.4492      0.00000
    227       5.6011      0.00000
    228       5.7665      0.00000
    229       5.8960      0.00000
    230       6.4932      0.00000
```

This single point took 13 min of wall time on 16 CPU cores. Its potentials at the atoms were these, and are compared with those of the old charge's relaxed cell. Its atoms are N 1 to 12, O 13 to 60, Al 61 to 79 and P 80 to 88.

```
       1 -71.6220       2 -70.2681       3 -70.4383       4 -70.4122       5 -70.2864
       6 -71.4781       7 -71.7135       8 -70.3867       9 -70.3537      10 -70.3425
      11 -70.4193      12 -71.5706      13 -76.4795      14 -75.9537      15 -76.1262
      16 -76.8318      17 -76.2844      18 -75.8473      19 -76.0193      20 -77.2910
      21 -75.5291      22 -76.5076      23 -75.7842      24 -76.2107      25 -75.1126
      26 -75.9318      27 -75.9593      28 -75.4291      29 -75.3804      30 -77.5520
      31 -76.2389      32 -75.8224      33 -77.7912      34 -76.6403      35 -74.1987
      36 -76.0732      37 -76.1488      38 -75.7687      39 -76.3320      40 -76.6732
      41 -75.8859      42 -75.9920      43 -77.3429      44 -76.6649      45 -75.8247
      46 -76.2835      47 -75.1724      48 -75.9326      49 -77.5346      50 -76.5648
      51 -75.7237      52 -76.0450      53 -75.1861      54 -76.0644      55 -75.9379
      56 -75.8705      57 -75.7218      58 -75.7679      59 -77.2267      60 -75.8076
      61 -78.9732      62 -79.5775      63 -79.0269      64 -79.4344      65 -78.5325
      66 -79.1635      67 -78.8107      68 -79.4684      69 -79.5642      70 -78.9277
      71 -79.0825      72 -79.3191      73 -80.1073      74 -78.9596      75 -78.9573
      76 -79.5894      77 -79.5259      78 -79.4178      79 -79.5077      80 -91.5719
      81 -90.4431      82 -91.1485      83 -90.6870      84 -91.1724      85 -89.5330
      86 -90.1749      87 -90.2129      88 -90.5655
```

Here p = −0.508, and C = 0.199 V with a scatter of 0.206 V, so the correction is 0.334 − 0.7895 × (0.492)² + 0.7895 × (1.492)² − (1.492)(0.199) − (+1)(0.054) = +1.549 eV. Charge +2 then relaxes by (−813.8593 + (1.549)) − (−816.6080 + (1.377)) = 2.92 eV. At these atoms the hole is spread widely enough to count as a band's, so the defect's own relaxation energy may be larger than this.

At charge +1, with the atoms of charge +2, VASP ended with these iterations and levels, in eV.

```
       N       E                     dE             d eps       ncg     rms          rms(c)
DAV:   1    -0.811123258442E+03   -0.81112E+03   -0.38143E-02   744   0.201E-01    0.988E-01
DAV:   2    -0.811122403293E+03    0.85515E-03   -0.35232E-03   608   0.118E-01    0.114E+00
DAV:   3    -0.811120887282E+03    0.15160E-02   -0.99132E-04   576   0.457E-02
   1 F= -.81112089E+03 E0= -.81111914E+03  d E =-.349838E-02  mag=     1.0000

  free  energy   TOTEN  =      -811.12088728 eV
  energy  without entropy=     -811.11738890  energy(sigma->0) =     -811.11913809

 spin component 1
 k-point     1 :       0.2300   -0.2300   -0.4580
  band No.  band energies     occupation
    220       0.8004      1.00000
    221       1.0391      1.00000
    222       1.1119      1.00000
    223       1.7021      1.00000
    224       2.1747      1.00000
    225       5.8174      0.93721
    226       5.8607      0.06256
    227       5.8885      0.00023
    228       6.3092      0.00000
    229       6.3413      0.00000
    230       6.4001      0.00000
    231       6.4483      0.00000
 spin component 2
 k-point     1 :       0.2300   -0.2300   -0.4580
  band No.  band energies     occupation
    219       0.7802      1.00000
    220       0.8064      1.00000
    221       1.0459      1.00000
    222       1.1144      1.00000
    223       2.0593      1.00000
    224       2.1757      1.00000
    225       6.2005      0.00000
    226       6.2166      0.00000
    227       6.3408      0.00000
    228       6.3709      0.00000
    229       6.4449      0.00000
    230       6.4846      0.00000
```

This single point took 22 min of wall time on 16 CPU cores. Its potentials at the atoms were these, and are compared with those of the old charge's relaxed cell. Its atoms are N 1 to 12, O 13 to 60, Al 61 to 79 and P 80 to 88.

```
       1 -70.9548       2 -70.2708       3 -70.3396       4 -70.3475       5 -70.3166
       6 -70.8373       7 -70.8385       8 -70.1869       9 -70.7498      10 -70.7383
      11 -70.2191      12 -70.6914      13 -76.9866      14 -75.9872      15 -76.3351
      16 -76.8556      17 -76.2801      18 -76.1655      19 -75.7058      20 -76.8807
      21 -75.7144      22 -76.5589      23 -75.6932      24 -76.2472      25 -75.3954
      26 -75.9955      27 -76.1175      28 -75.6198      29 -75.5520      30 -75.6880
      31 -76.3310      32 -75.8122      33 -78.2112      34 -77.0167      35 -74.3379
      36 -76.2026      37 -76.1408      38 -75.8527      39 -76.5405      40 -77.0655
      41 -76.1498      42 -76.1848      43 -75.7879      44 -76.5916      45 -75.7809
      46 -76.5950      47 -75.3302      48 -76.2221      49 -77.5420      50 -76.9224
      51 -75.7511      52 -75.9555      53 -75.1406      54 -75.8741      55 -76.2483
      56 -75.8440      57 -75.9340      58 -75.6638      59 -77.2041      60 -76.1442
      61 -79.1323      62 -79.1636      63 -79.3817      64 -79.0444      65 -78.9049
      66 -79.2870      67 -78.9362      68 -80.0962      69 -79.5669      70 -79.2346
      71 -79.3275      72 -79.3593      73 -80.5620      74 -79.0591      75 -79.1849
      76 -79.6492      77 -79.8815      78 -79.5367      79 -79.5159      80 -87.8249
      81 -90.5482      82 -91.5868      83 -90.8067      84 -91.8852      85 -88.9477
      86 -90.4990      87 -90.2722      88 -90.9187
```

Here p = −1.015, and C = −0.123 V with a scatter of 0.149 V, so the correction is 1.377 − 0.7895 × (0.985)² + 0.7895 × (−0.015)² − (−0.015)(−0.123) − (−1)(0.089) = +0.699 eV. Charge +1 then relaxes by (−811.1191 + (0.699)) − (−812.0059 + (0.334)) = 1.25 eV. At these atoms the electron is spread widely enough to count as a band's, so the defect's own relaxation energy may be larger than this.

The level is the difference of the two formation energies, 2.75 − (0.70) = 2.05 eV above the valence band. Charge +1 is never the lowest, so it is metastable. No band shape: the two structures differ by up to 1.3 Å, by a rebuilding or a change of site, so absorption and emission needn't belong to one cycle. A carrier spread out at the other charge's atoms, so the marked energies may be only bounds, with no band shape.

| The carrier comes from or goes to the | Zero-phonon line (eV) | Absorption (eV) | Emission (eV) | Width at 300 K (eV) |
|---|---|---|---|---|
| conduction band | 4.68 − 2.05 = 2.63 | 2.63 + 2.92 = 5.55 ± 0.32 or more | 2.63 − 1.25 = 1.38 ± 0.10 or less |  |
| valence band | 2.05 | 2.05 + 1.25 = 3.30 ± 0.10 or more | 2.05 − 2.92 = −0.87 ± 0.32 or less (so no light) |  |

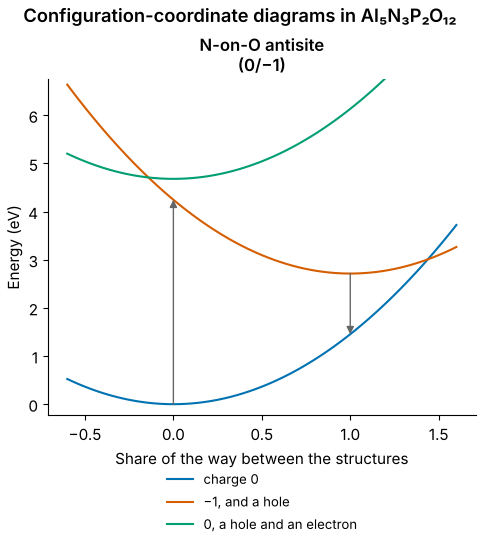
For one transition that has a band shape, each charge state's energy along the straight line between the two relaxed structures, drawn as a parabola through its two calculated points. The arrow up is absorption of an electron from the valence band into the defect, and any arrow down is emission as a hole is caught. The green curve is the blue one raised by the gap.

## Limits

Only two points fix each parabola, so a large change of structure is described roughly. No transition's strength was calculated, nor the rate at which it would pass without light, so these are where bands would lie and not how bright they would be. An absorption above the gap would be hidden by the crystal's own. The error bars leave out the cell's size and the functional.
